# Vibrations at the zone centre, in DFT: RbYbAu3, polymorph S2

The nominal charges in RbYbAu3 are Rb +1, Yb +2 and Au -1.

The state of this polymorph that was run is S9.

## The relaxed cell

Frequencies are curvatures of the energy at its minimum, and a low one moves a lot with a small error in the structure. So the cell and the atoms were relaxed again with the settings that give the forces: r²SCAN+rVV10 in our DFT code, with projector-augmented waves up to 500 eV and a mesh of 9×9×3 k-points through Γ. All the runs here are without spin polarisation or spin–orbit coupling, so what follows holds for the unpolarised crystal only. Our DFT code's steps follow, between which the energy can also shift slightly as the basis follows the cell. The aim was forces under 0.004 eV/Å and stresses under 0.01 GPa.

| Step | Energy above the lowest (meV/atom) | Largest force component (eV/Å) | Pressure (GPa) |
| --- | --- | --- | --- |
| 1 | 0.394 | 0.0218 | -0.112 |
| 2 | 0.239 | 0.0123 | 0.140 |
| 3 | 0.189 | 0.0045 | 0.048 |
| 4 | 0.189 | 0.0042 | -0.001 |
| 5 | 0.187 | 0.0021 | -0.015 |
| 6 | 0.178 | 0.0029 | -0.024 |
| 7 | 0.160 | 0.0052 | -0.022 |
| 8 | 0.134 | 0.0042 | -0.009 |
| 9 | 0.118 | 0.0018 | -0.003 |
| 10 | 0.108 | 0.0025 | 0.010 |
| 11 | 0.098 | 0.0034 | 0.004 |
| 12 | 0.090 | 0.0034 | 0.010 |
| 13 | 0.088 | 0.0013 | 0.006 |
| 14 | 0.091 | 0.0005 | 0.000 |
| 15 | 0.008 | 0.0004 | 0.001 |
| 16 | 0.009 | 0.0012 | 0.004 |
| 17 | 0.011 | 0.0013 | -0.006 |
| 18 | 0.010 | 0.0004 | -0.001 |
| 19 | 0.008 | 0.0004 | -0.002 |
| 20 | 0.006 | 0.0006 | 0.001 |
| 21 | 0.000 | 0.0006 | 0.002 |

The volume went from 30.273 to 30.493 Å³ per atom. The total energy at rest is -11312.7594 eV per atom, which compares only with runs of the same build and settings. The space group is P-1 and the point group -1. The primitive cell that it returned, averaged over that symmetry, has these vectors, as rows in Å. They fix the Cartesian axes x, y and z of every tensor below:

```
 4.7162   0.0018  -0.0798
 2.3577   4.0862   0.0352
 0.2892   2.4691  15.8674
```

| Atom | Fractional coordinates in the primitive cell |
| --- | --- |
| Rb1 | 0.88361 0.73592 0.15062 |
| Rb2 | 0.11639 0.26408 0.84938 |
| Yb1 | 0.03574 0.42755 0.60729 |
| Yb2 | 0.96426 0.57245 0.39271 |
| Au1 | 0.33335 0.83328 0.50002 |
| Au2 | 0.66665 0.16672 0.49998 |
| Au3 | 0.73290 0.03241 0.69883 |
| Au4 | 0.39956 0.69908 0.69875 |
| Au5 | 0.60044 0.30092 0.30125 |
| Au6 | 0.26710 0.96759 0.30117 |

On the 9×9×3 k-mesh, r²SCAN+rVV10 gives this structure no gap. The levels are filled as a metal's, with a Gaussian smearing of 0.1 eV, and the frequencies can depend on both that width and the mesh. The response to an electric field wasn't calculated, as that is done here only for gaps above 0.3 eV.

## Displaced cells and force constants

Each atom that symmetry doesn't relate to an earlier one was moved by 0.015 Å, in as many directions as its site's symmetry needs, and in both senses unless symmetry turns one into the other. That takes 30 cells, where there would be 60 without symmetry. Our DFT code returned these energies in eV (at zero smearing) and forces along x, y and z in eV/Å, with the shifts in Å:

```
at rest; energy -113127.594434
Rb1 -0.00009 0.00008 -0.00001
Rb2 0.00009 -0.00008 0.00001
Yb1 0.00005 -0.00010 0.00062
Yb2 -0.00005 0.00010 -0.00062
Au1 0.00043 0.00045 0.00013
Au2 -0.00043 -0.00045 -0.00013
Au3 -0.00027 -0.00015 0.00019
Au4 0.00018 0.00025 0.00003
Au5 -0.00018 -0.00025 -0.00003
Au6 0.00027 0.00015 -0.00019

Rb1 moved by 0.01500 0.00001 -0.00025; energy -113127.594360
Rb1 -0.00978 0.00008 -0.00003
Rb2 0.00020 -0.00008 0.00000
Yb1 0.00016 -0.00010 0.00062
Yb2 -0.00073 0.00010 -0.00062
Au1 0.00040 0.00045 0.00012
Au2 -0.00048 -0.00045 -0.00013
Au3 -0.00025 -0.00015 0.00019
Au4 0.00017 0.00025 0.00003
Au5 0.00493 -0.00032 -0.00002
Au6 0.00538 0.00022 -0.00018

Rb1 moved by -0.01500 -0.00001 0.00025; energy -113127.594363
Rb1 0.00960 0.00009 -0.00036
Rb2 -0.00002 -0.00009 0.00001
Yb1 -0.00007 -0.00010 0.00062
Yb2 0.00063 0.00010 -0.00064
Au1 0.00046 0.00045 0.00012
Au2 -0.00038 -0.00045 -0.00014
Au3 -0.00028 -0.00015 0.00019
Au4 0.00018 0.00025 0.00003
Au5 -0.00528 -0.00032 0.00016
Au6 -0.00484 0.00022 0.00000

Rb1 moved by 0.00750 0.01299 0.00011; energy -113127.594364
Rb1 -0.00494 -0.00830 -0.00025
Rb2 0.00015 0.00000 0.00000
Yb1 0.00010 0.00000 0.00062
Yb2 -0.00039 -0.00049 -0.00064
Au1 0.00041 0.00042 0.00014
Au2 -0.00045 -0.00048 -0.00016
Au3 -0.00026 -0.00014 0.00021
Au4 0.00017 0.00025 0.00002
Au5 0.00232 0.00419 0.00011
Au6 0.00288 0.00454 -0.00006

Rb1 moved by -0.00750 -0.01299 -0.00011; energy -113127.594360
Rb1 0.00475 0.00847 -0.00014
Rb2 0.00003 -0.00017 0.00001
Yb1 -0.00001 -0.00020 0.00062
Yb2 0.00029 0.00069 -0.00063
Au1 0.00044 0.00049 0.00010
Au2 -0.00040 -0.00043 -0.00012
Au3 -0.00028 -0.00016 0.00017
Au4 0.00018 0.00025 0.00005
Au5 -0.00278 -0.00462 0.00003
Au6 -0.00222 -0.00432 -0.00012

Rb1 moved by 0.00027 0.00231 0.01482; energy -113127.594205
Rb1 -0.00059 -0.00109 -0.02892
Rb2 0.00010 -0.00009 0.00077
Yb1 0.00004 -0.00008 0.00028
Yb2 0.00012 -0.00020 0.00942
Au1 0.00043 0.00044 0.00023
Au2 -0.00043 -0.00046 -0.00003
Au3 -0.00027 -0.00019 0.00039
Au4 0.00018 0.00029 0.00026
Au5 -0.00002 0.00045 0.00887
Au6 0.00043 0.00093 0.00875

Rb1 moved by -0.00027 -0.00231 -0.01482; energy -113127.594239
Rb1 0.00040 0.00116 0.02819
Rb2 0.00008 -0.00008 -0.00081
Yb1 0.00005 -0.00012 0.00095
Yb2 -0.00021 0.00038 -0.01044
Au1 0.00043 0.00047 0.00004
Au2 -0.00043 -0.00045 -0.00022
Au3 -0.00027 -0.00011 -0.00001
Au4 0.00017 0.00021 -0.00019
Au5 -0.00033 -0.00088 -0.00866
Au6 0.00012 -0.00057 -0.00886

Yb1 moved by 0.01500 0.00001 -0.00025; energy -113127.593971
Rb1 0.00003 0.00008 -0.00002
Rb2 -0.00059 -0.00008 0.00000
Yb1 -0.06194 -0.00013 0.00138
Yb2 -0.00212 0.00010 -0.00052
Au1 0.01119 0.00066 -0.00031
Au2 0.01029 -0.00064 -0.00056
Au3 0.02119 -0.00051 0.00020
Au4 0.02166 0.00062 0.00006
Au5 -0.00007 -0.00025 -0.00004
Au6 0.00036 0.00015 -0.00020

Yb1 moved by -0.01500 -0.00001 0.00025; energy -113127.593970
Rb1 -0.00021 0.00008 -0.00001
Rb2 0.00077 -0.00008 -0.00002
Yb1 0.06202 -0.00006 -0.00073
Yb2 0.00203 0.00010 -0.00060
Au1 -0.01034 0.00065 0.00007
Au2 -0.01115 -0.00065 -0.00020
Au3 -0.02172 -0.00054 0.00094
Au4 -0.02130 0.00060 0.00079
Au5 -0.00028 -0.00025 -0.00004
Au6 0.00018 0.00015 -0.00020

Yb1 moved by 0.00750 0.01299 0.00011; energy -113127.593969
Rb1 -0.00003 0.00018 -0.00003
Rb2 -0.00025 -0.00067 -0.00001
Yb1 -0.03095 -0.05366 -0.00012
Yb2 -0.00108 -0.00171 -0.00058
Au1 0.00598 0.00965 -0.00004
Au2 0.00475 0.00893 -0.00032
Au3 0.01015 0.01856 0.00074
Au4 0.01124 0.01865 0.00056
Au5 -0.00012 -0.00017 -0.00002
Au6 0.00031 0.00024 -0.00020

Yb1 moved by -0.00750 -0.01299 -0.00011; energy -113127.593974
Rb1 -0.00015 -0.00002 -0.00002
Rb2 0.00043 0.00051 -0.00001
Yb1 0.03103 0.05347 0.00077
Yb2 0.00099 0.00191 -0.00054
Au1 -0.00479 -0.00893 -0.00023
Au2 -0.00596 -0.00964 -0.00043
Au3 -0.01131 -0.01851 0.00042
Au4 -0.01023 -0.01853 0.00025
Au5 -0.00023 -0.00032 -0.00005
Au6 0.00022 0.00006 -0.00019

Yb1 moved by 0.00027 0.00231 0.01482; energy -113127.593840
Rb1 -0.00009 0.00011 -0.00033
Rb2 0.00026 -0.00039 0.01002
Yb1 -0.00136 -0.00937 -0.07832
Yb2 0.00032 -0.00065 0.02115
Au1 0.00061 0.00199 0.01055
Au2 -0.00024 0.00113 0.01028
Au3 -0.00002 0.00343 0.01357
Au4 0.00043 0.00381 0.01341
Au5 -0.00018 -0.00021 -0.00008
Au6 0.00027 0.00015 -0.00025

Yb1 moved by -0.00027 -0.00231 -0.01482; energy -113127.593830
Rb1 -0.00008 0.00006 0.00033
Rb2 -0.00008 0.00021 -0.00983
Yb1 0.00146 0.00896 0.07996
Yb2 -0.00042 0.00089 -0.02286
Au1 0.00024 -0.00127 -0.01056
Au2 -0.00062 -0.00220 -0.01079
Au3 -0.00051 -0.00345 -0.01297
Au4 -0.00007 -0.00307 -0.01313
Au5 -0.00017 -0.00029 0.00000
Au6 0.00027 0.00015 -0.00015

Au1 moved by 0.01500 0.00001 -0.00025; energy -113127.593604
Rb1 -0.00012 0.00008 -0.00001
Rb2 0.00004 -0.00008 0.00001
Yb1 0.01082 -0.00028 0.00075
Yb2 0.01067 -0.00007 -0.00113
Au1 -0.11126 -0.00179 0.00198
Au2 0.08696 0.00214 -0.00156
Au3 0.00194 -0.00014 0.00017
Au4 -0.00059 0.00024 0.00006
Au5 0.00203 -0.00024 -0.00008
Au6 -0.00050 0.00014 -0.00019

Au1 moved by -0.01500 -0.00001 0.00025; energy -113127.593591
Rb1 -0.00006 0.00008 0.00000
Rb2 0.00014 -0.00008 0.00000
Yb1 -0.01072 -0.00029 0.00113
Yb2 -0.01077 -0.00008 -0.00077
Au1 0.11212 -0.00174 -0.00181
Au2 -0.08782 0.00212 0.00140
Au3 -0.00248 -0.00014 0.00024
Au4 0.00094 0.00024 0.00004
Au5 -0.00238 -0.00024 -0.00001
Au6 0.00103 0.00014 -0.00022

Au1 moved by 0.00750 0.01299 0.00011; energy -113127.593614
Rb1 -0.00010 0.00005 -0.00002
Rb2 0.00007 -0.00011 0.00001
Yb1 0.00528 0.00927 0.00101
Yb2 0.00515 0.00948 -0.00085
Au1 -0.05730 -0.09520 -0.00058
Au2 0.04547 0.07401 0.00039
Au3 0.00084 0.00174 0.00027
Au4 -0.00022 -0.00040 -0.00001
Au5 0.00093 0.00164 0.00002
Au6 -0.00012 -0.00049 -0.00025

Au1 moved by -0.00750 -0.01299 -0.00011; energy -113127.593581
Rb1 -0.00008 0.00012 -0.00001
Rb2 0.00011 -0.00005 0.00001
Yb1 -0.00549 -0.00930 0.00089
Yb2 -0.00557 -0.00909 -0.00103
Au1 0.05431 0.09833 0.00093
Au2 -0.04185 -0.07750 -0.00077
Au3 -0.00136 -0.00205 0.00014
Au4 0.00055 0.00090 0.00010
Au5 -0.00127 -0.00215 -0.00011
Au6 0.00064 0.00080 -0.00015

Au1 moved by 0.00027 0.00231 0.01482; energy -113127.594211
Rb1 -0.00009 0.00010 0.00008
Rb2 0.00009 -0.00011 0.00011
Yb1 0.00024 0.00165 0.01131
Yb2 0.00014 0.00166 0.00978
Au1 -0.00019 -0.01807 -0.02814
Au2 -0.00055 0.01466 -0.01370
Au3 -0.00014 0.00015 0.00779
Au4 0.00023 0.00002 0.00308
Au5 -0.00004 0.00002 0.00747
Au6 0.00031 -0.00007 0.00225

Au1 moved by -0.00027 -0.00231 -0.01482; energy -113127.594196
Rb1 -0.00009 0.00007 -0.00010
Rb2 0.00009 -0.00005 -0.00008
Yb1 -0.00014 -0.00169 -0.00978
Yb2 -0.00024 -0.00159 -0.01131
Au1 0.00104 0.01911 0.02840
Au2 -0.00031 -0.01572 0.01346
Au3 -0.00040 -0.00044 -0.00733
Au4 0.00013 0.00045 -0.00244
Au5 -0.00031 -0.00053 -0.00761
Au6 0.00022 0.00041 -0.00321

Au3 moved by 0.01500 0.00001 -0.00025; energy -113127.593625
Rb1 -0.00007 0.00008 -0.00002
Rb2 0.00520 -0.00002 0.00003
Yb1 0.02149 0.00029 -0.00017
Yb2 0.00004 0.00010 -0.00061
Au1 0.00264 0.00045 0.00007
Au2 -0.00119 -0.00044 -0.00012
Au3 -0.10751 0.00188 0.00233
Au4 0.07959 -0.00224 -0.00131
Au5 -0.00060 -0.00025 -0.00003
Au6 0.00041 0.00015 -0.00019

Au3 moved by -0.01500 -0.00001 0.00025; energy -113127.593633
Rb1 -0.00011 0.00008 -0.00002
Rb2 -0.00502 -0.00002 0.00020
Yb1 -0.02142 0.00027 0.00057
Yb2 -0.00014 0.00010 -0.00061
Au1 -0.00178 0.00045 0.00014
Au2 0.00034 -0.00044 -0.00015
Au3 0.10698 0.00194 -0.00131
Au4 -0.07924 -0.00227 0.00138
Au5 0.00025 -0.00025 -0.00004
Au6 0.00013 0.00015 -0.00019

Au3 moved by 0.00750 0.01299 0.00011; energy -113127.593617
Rb1 -0.00008 0.00009 -0.00004
Rb2 0.00270 0.00431 0.00019
Yb1 0.01109 0.01826 0.00034
Yb2 0.00000 0.00019 -0.00063
Au1 0.00153 0.00235 0.00018
Au2 -0.00080 -0.00110 -0.00018
Au3 -0.05207 -0.09404 -0.00031
Au4 0.03769 0.07027 0.00072
Au5 -0.00039 -0.00060 -0.00001
Au6 0.00034 0.00026 -0.00022

Au3 moved by -0.00750 -0.01299 -0.00011; energy -113127.593642
Rb1 -0.00010 0.00007 0.00003
Rb2 -0.00241 -0.00455 0.00005
Yb1 -0.01037 -0.01881 0.00002
Yb2 -0.00009 0.00001 -0.00060
Au1 -0.00068 -0.00144 0.00006
Au2 -0.00004 0.00018 -0.00006
Au3 0.05512 0.09167 0.00118
Au4 -0.04167 -0.06728 -0.00043
Au5 0.00004 0.00010 -0.00007
Au6 0.00020 0.00004 -0.00016

Au3 moved by 0.00027 0.00231 0.01482; energy -113127.594247
Rb1 -0.00009 0.00010 0.00019
Rb2 0.00025 0.00065 0.00893
Yb1 0.00029 0.00321 0.01381
Yb2 -0.00005 0.00010 -0.00066
Au1 0.00056 0.00074 0.00766
Au2 -0.00039 -0.00067 0.00232
Au3 -0.00079 -0.01806 -0.02282
Au4 0.00013 0.01407 -0.00861
Au5 -0.00020 -0.00027 -0.00156
Au6 0.00028 0.00012 0.00074

Au3 moved by -0.00027 -0.00231 -0.01482; energy -113127.594238
Rb1 -0.00009 0.00007 -0.00020
Rb2 -0.00006 -0.00077 -0.00869
Yb1 -0.00020 -0.00366 -0.01272
Yb2 -0.00005 0.00009 -0.00057
Au1 0.00030 0.00016 -0.00747
Au2 -0.00048 -0.00022 -0.00313
Au3 0.00026 0.01782 0.02358
Au4 0.00022 -0.01345 0.00881
Au5 -0.00015 -0.00023 0.00153
Au6 0.00025 0.00018 -0.00113

Au4 moved by 0.01500 0.00001 -0.00025; energy -113127.593632
Rb1 -0.00009 0.00008 -0.00002
Rb2 0.00519 -0.00015 0.00002
Yb1 0.02152 -0.00045 -0.00018
Yb2 0.00006 0.00010 -0.00061
Au1 -0.00033 0.00044 0.00013
Au2 0.00177 -0.00045 -0.00019
Au3 0.07915 0.00237 -0.00106
Au4 -0.10708 -0.00185 0.00209
Au5 -0.00003 -0.00025 -0.00003
Au6 -0.00016 0.00015 -0.00019

Au4 moved by -0.01500 -0.00001 0.00025; energy -113127.593627
Rb1 -0.00009 0.00008 -0.00001
Rb2 -0.00501 -0.00015 0.00020
Yb1 -0.02144 -0.00047 0.00055
Yb2 -0.00015 0.00010 -0.00061
Au1 0.00119 0.00044 0.00011
Au2 -0.00263 -0.00045 -0.00011
Au3 -0.07968 0.00234 0.00163
Au4 0.10744 -0.00179 -0.00154
Au5 -0.00032 -0.00025 -0.00003
Au6 0.00069 0.00015 -0.00020

Au4 moved by 0.00750 0.01299 0.00011; energy -113127.593644
Rb1 -0.00009 0.00009 0.00003
Rb2 0.00259 0.00435 0.00012
Yb1 0.01045 0.01868 0.00035
Yb2 0.00001 0.00017 -0.00059
Au1 0.00004 -0.00019 0.00009
Au2 0.00068 0.00144 -0.00008
Au3 0.04158 0.06738 0.00074
Au4 -0.05521 -0.09159 -0.00042
Au5 -0.00010 -0.00013 -0.00004
Au6 0.00006 -0.00020 -0.00018

Au4 moved by -0.00750 -0.01299 -0.00011; energy -113127.593615
Rb1 -0.00009 0.00008 -0.00005
Rb2 -0.00252 -0.00446 0.00013
Yb1 -0.01102 -0.01850 0.00005
Yb2 -0.00010 0.00002 -0.00063
Au1 0.00080 0.00111 0.00016
Au2 -0.00153 -0.00235 -0.00019
Au3 -0.03778 -0.07018 -0.00038
Au4 0.05199 0.09414 0.00114
Au5 -0.00025 -0.00037 -0.00001
Au6 0.00048 0.00050 -0.00021

Au4 moved by 0.00027 0.00231 0.01482; energy -113127.594250
Rb1 -0.00008 0.00006 0.00023
Rb2 0.00024 0.00066 0.00887
Yb1 0.00030 0.00323 0.01381
Yb2 -0.00005 0.00012 -0.00064
Au1 0.00047 0.00023 0.00261
Au2 -0.00030 -0.00017 0.00738
Au3 -0.00031 0.01354 -0.00846
Au4 -0.00035 -0.01757 -0.02301
Au5 -0.00016 -0.00026 0.00092
Au6 0.00024 0.00015 -0.00172

Au4 moved by -0.00027 -0.00231 -0.01482; energy -113127.594235
Rb1 -0.00009 0.00010 -0.00024
Rb2 -0.00006 -0.00077 -0.00863
Yb1 -0.00021 -0.00365 -0.01272
Yb2 -0.00005 0.00007 -0.00058
Au1 0.00038 0.00071 -0.00293
Au2 -0.00056 -0.00075 -0.00769
Au3 -0.00022 -0.01400 0.00896
Au4 0.00071 0.01837 0.02346
Au5 -0.00019 -0.00024 -0.00100
Au6 0.00030 0.00015 0.00137
```

The force constants are Φ(iα, jβ) = −ΔF(jβ)/Δu(iα), with the forces at rest taken off. In the first cell the force on Rb1 changes by -0.00969 eV/Å along its shift, so its spring that way is 0.00969/0.015 = 0.646 eV/Å² from this one sense. The two senses are averaged, and symmetry supplies the other atoms.

An exact Φ is symmetric, and each row sums to zero over the atoms, since moving the whole crystal costs nothing. The raw one is asymmetric by 0.00018 eV/Å² in root mean square and 0.0012 at most, and its sums miss zero by up to 0.001. Both faults were taken out. That repair, weighted by the masses and applied to a mode's eigenvector, measures the mode's noise, which is taken as no less than the root-mean-square asymmetry divided by the mode's mean mass, weighted by the squared displacements. For the lowest mode its size is 2.04e-06 eV/Å²/amu, which is worth 521.47 × √2.04e-06 = 0.7 cm⁻¹. A mode whose frequency is under its own noise can't be told from zero.

Each site's own block of Φ gives the springs that hold it when all other atoms stand still, and the frequencies at which it would rattle alone:

| Site | Atoms | Principal springs (eV/Å²) | Lone frequencies (cm⁻¹) |
| --- | --- | --- | --- |
| Rb1 | 2 | 0.65 0.65 1.93 | 45 45 78 |
| Yb1 | 2 | 4.12 4.13 5.34 | 80 81 92 |
| Au1 | 2 | 1.89 7.45 7.45 | 51 101 101 |
| Au3 | 2 | 1.55 7.15 7.15 | 46 99 99 |
| Au4 | 2 | 1.55 7.15 7.15 | 46 99 99 |

## The modes

Dividing Φ by the square roots of the two masses gives the dynamical matrix, whose eigenvalues are the squared frequencies. Three are the crystal's rigid translations, which leaves 27 optical modes. The matrix was first split by the point group's representations, so that each mode has a label however close two frequencies lie. By symmetry the optical modes are 15Ag, allowed in Raman spectra alone; 12Au, allowed in infrared spectra alone.

For the highest mode the eigenvalue is 0.0679 eV/Å²/amu, and 521.47 × √0.0679 = 135.9 cm⁻¹. The number of atoms that take part is the inverse of the sum of the squares of their shares of the kinetic energy.

| Mode | cm⁻¹ | THz | Symmetry | Allowed in | Atoms taking part | Kinetic energy and motion |
| --- | --- | --- | --- | --- | --- | --- |
| 1 | 21.5 | 0.65 | Ag | Raman | 7.5 | Au 63%, Rb 22%, Yb 16% |
| 2 | 21.6 | 0.65 | Ag | Raman | 7.5 | Au 63%, Rb 22%, Yb 16% |
| 3 | 28.0 | 0.84 | Ag | Raman | 4.7 | Au 100% |
| 4 | 32.7 | 0.98 | Au | infrared | 4.0 | Au 100% |
| 5 | 40.1 | 1.20 | Ag | Raman | 6.0 | Au 78%, Rb 16% |
| 6 | 41.7 | 1.25 | Au | infrared | 4.4 | Rb 55%, Au 42% |
| 7 | 41.8 | 1.25 | Au | infrared | 4.4 | Rb 56%, Au 42% |
| 8 | 45.5 | 1.36 | Ag | Raman | 5.8 | Au 100% |
| 9 | 49.5 | 1.48 | Ag | Raman | 3.3 | Rb 77% |
| 10 | 49.5 | 1.48 | Ag | Raman | 3.2 | Rb 77% |
| 11 | 54.8 | 1.64 | Au | infrared | 7.5 | Au 64%, Rb 34% |
| 12 | 54.8 | 1.64 | Au | infrared | 7.5 | Au 64%, Rb 34% |
| 13 | 66.1 | 1.98 | Au | infrared | 4.7 | Au 83% |
| 14 | 80.7 | 2.42 | Au | infrared | 6.3 | Rb 47%, Au 33%, Yb 20% |
| 15 | 83.2 | 2.50 | Ag | Raman | 3.2 | Rb 78%, Au 20% |
| 16 | 89.2 | 2.67 | Ag | Raman | 3.4 | Yb 75%, Au 24% |
| 17 | 89.3 | 2.68 | Ag | Raman | 3.4 | Yb 75%, Au 24% |
| 18 | 89.9 | 2.70 | Au | infrared | 4.6 | Yb 58%, Rb 28% |
| 19 | 93.8 | 2.81 | Au | infrared | 3.4 | Yb 75%, Au 25% |
| 20 | 93.9 | 2.82 | Au | infrared | 3.4 | Yb 75%, Au 25% |
| 21 | 107.0 | 3.21 | Ag | Raman | 2.4 | Yb 92% |
| 22 | 130.8 | 3.92 | Ag | Raman | 4.7 | Au 100% |
| 23 | 130.8 | 3.92 | Ag | Raman | 4.7 | Au 100% |
| 24 | 130.9 | 3.92 | Au | infrared | 4.0 | Au 100% |
| 25 | 130.9 | 3.92 | Au | infrared | 4.0 | Au 100% |
| 26 | 135.8 | 4.07 | Ag | Raman | 2.4 | Au 100% |
| 27 | 135.9 | 4.07 | Ag | Raman | 2.4 | Au 100% |

The eigenvectors of the lowest and highest modes follow, weighted by mass and of unit length, with one partner of any degenerate set:

| Atom | 22 cm⁻¹ (Ag) | 22 cm⁻¹ (Ag) | 28 cm⁻¹ (Ag) | 136 cm⁻¹ (Ag) | 136 cm⁻¹ (Ag) |
| --- | --- | --- | --- | --- | --- |
| Rb1 | -0.067 0.323 0.007 | 0.322 0.067 -0.004 | 0.000 -0.005 0.002 | 0.000 0.000 0.000 | 0.000 0.000 0.000 |
| Rb2 | 0.067 -0.323 -0.007 | -0.322 -0.067 0.004 | 0.000 0.005 -0.002 | 0.000 0.000 0.000 | 0.000 0.000 0.000 |
| Yb1 | 0.056 -0.274 -0.006 | -0.273 -0.057 0.004 | 0.000 0.000 -0.001 | 0.000 0.000 0.000 | 0.000 0.000 0.000 |
| Yb2 | -0.056 0.274 0.006 | 0.273 0.057 -0.004 | 0.000 0.000 0.001 | 0.000 0.000 0.000 | 0.000 0.000 0.000 |
| Au1 | 0.000 0.000 -0.002 | 0.000 0.000 0.000 | -0.009 0.009 -0.541 | 0.595 0.317 -0.004 | 0.316 -0.596 -0.016 |
| Au2 | 0.000 0.000 0.002 | 0.000 0.000 0.000 | 0.009 -0.009 0.541 | -0.595 -0.317 0.004 | -0.316 0.596 0.016 |
| Au3 | 0.080 -0.388 -0.010 | -0.388 -0.080 0.005 | -0.006 0.006 -0.325 | -0.134 -0.070 0.001 | -0.071 0.131 0.004 |
| Au4 | 0.080 -0.388 -0.007 | -0.388 -0.080 0.005 | 0.005 -0.005 0.319 | 0.134 0.070 -0.001 | 0.071 -0.131 -0.004 |
| Au5 | -0.080 0.388 0.007 | 0.388 0.080 -0.005 | -0.005 0.005 -0.319 | -0.134 -0.070 0.001 | -0.071 0.131 0.004 |
| Au6 | -0.080 0.388 0.010 | 0.388 0.080 -0.005 | 0.006 -0.006 0.325 | 0.134 0.070 -0.001 | 0.071 -0.131 -0.004 |

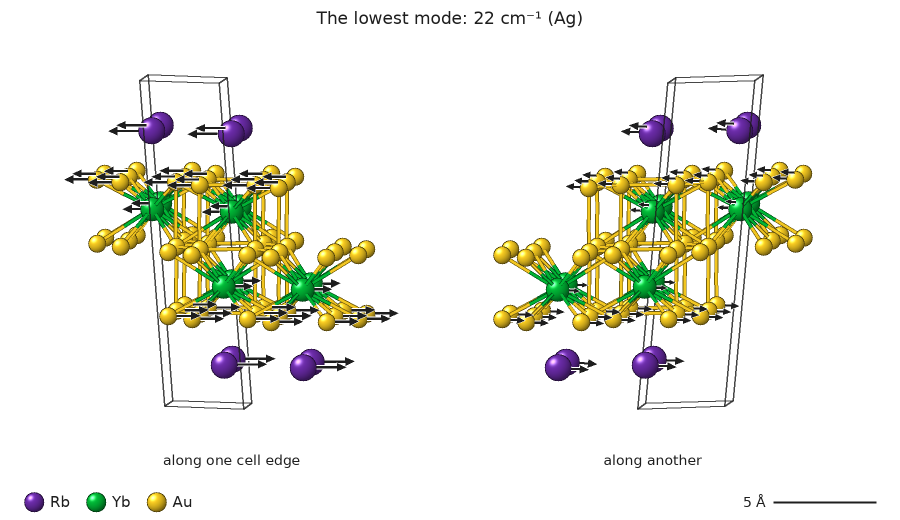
The lowest mode of polymorph S2 of RbYbAu3, at 22 cm⁻¹ (Ag). Its kinetic energy and motion: Au 63%, Rb 22%, Yb 16%. The arrows give the atoms' displacements, much enlarged and seen along two edges of the cell. Those under 15% of the largest are left out.

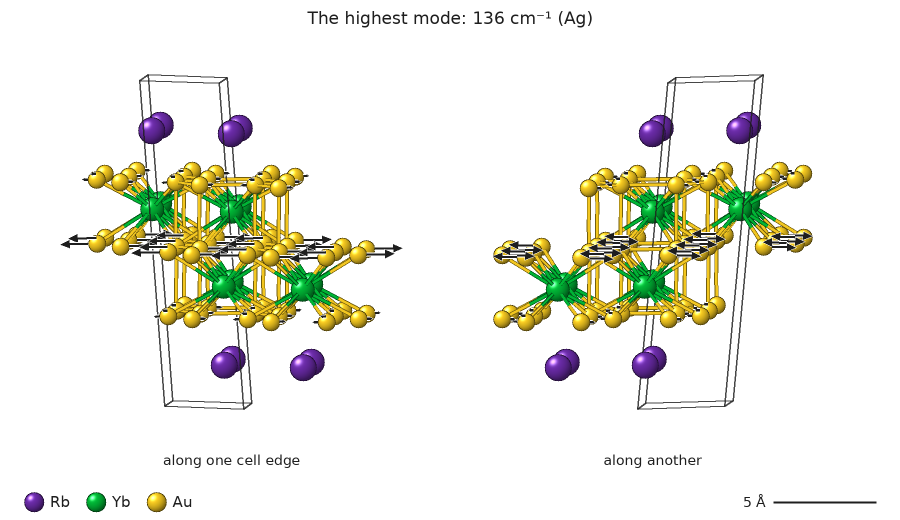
The highest mode of polymorph S2 of RbYbAu3, at 136 cm⁻¹ (Ag). Its kinetic energy and motion: Au 100%. The arrows give the atoms' displacements, much enlarged and seen along two edges of the cell. Those under 15% of the largest are left out.

## Convergence and error bars

To test the settings, a mode was frozen in, by 0.03 Å for the atom that moves most, in both senses. The table has its normal coordinate Q in Å √amu, and the returned forces projected on it, in eV/(Å √amu). The frequency is 521.47 times the root of (F₋ − F₊)/2Q.

| Mode | k-mesh | Cutoff (eV) | Q | F₊ | F₋ | cm⁻¹ |
| --- | --- | --- | --- | --- | --- | --- |
| 22 cm⁻¹ (Ag) | 9×9×3 | 500 | 0.84181 | -0.001429 | 0.001439 | 21.53 |
| 22 cm⁻¹ (Ag) | 13×13×4 | 500 | 0.84181 | -0.001441 | 0.001437 | 21.56 |
| 22 cm⁻¹ (Ag) | 9×9×3 | 650 | 0.84181 | -0.001427 | 0.001436 | 21.50 |
| 136 cm⁻¹ (Ag) | 9×9×3 | 500 | 0.62385 | -0.043089 | 0.042201 | 136.34 |
| 136 cm⁻¹ (Ag) | 13×13×4 | 500 | 0.62385 | -0.043131 | 0.042444 | 136.57 |
| 136 cm⁻¹ (Ag) | 9×9×3 | 650 | 0.62385 | -0.043080 | 0.042191 | 136.33 |

So the mode at 22 cm⁻¹ (Ag) moves by 0.04 for the finer mesh, 0.02 for the higher cutoff, 0.00 for freezing the mode in place of single atoms and 0.01 for the noise in the force constants, which add in quadrature to ±0.1 cm⁻¹.

So the mode at 136 cm⁻¹ (Ag) moves by 0.23 for the finer mesh, 0.01 for the higher cutoff, 0.49 for freezing the mode in place of single atoms and 0.00 for the noise in the force constants, which add in quadrature to ±0.6 cm⁻¹.

The error bars are numerical, and rounded up. They leave out the functional's own error, which is usually the larger, and all effects of temperature.

## Against the learned potential

The search for structures calculated the same modes in its learned interatomic potential, which is neither PET-MAD nor PET-OMat, and returned the frequencies in the last column.

| Place | DFT (cm⁻¹) | Potential (cm⁻¹) |
| --- | --- | --- |
| 1 | 22 | 22 |
| 2 | 22 | 22 |
| 3 | 28 | 37 |
| 4 | 33 | 42 |
| 5 | 40 | 42 |
| 6 | 42 | 42 |
| 7 | 42 | 43 |
| 8 | 45 | 51 |
| 9 | 49 | 51 |
| 10 | 50 | 53 |
| 11 | 55 | 56 |
| 12 | 55 | 56 |
| 13 | 66 | 63 |
| 14 | 81 | 82 |
| 15 | 83 | 82 |
| 16 | 89 | 93 |
| 17 | 89 | 93 |
| 18 | 90 | 94 |
| 19 | 94 | 98 |
| 20 | 94 | 98 |
| 21 | 107 | 110 |
| 22 | 131 | 131 |
| 23 | 131 | 131 |
| 24 | 131 | 131 |
| 25 | 131 | 131 |
| 26 | 136 | 136 |
| 27 | 136 | 136 |

Paired in order of frequency, the learned potential's 27 optical modes differ from DFT's by 3 cm⁻¹ in root mean square, and by 9 at most. Above 100 cm⁻¹ the potential is 0.2% higher at the median. Its lowest is 22 cm⁻¹ and its highest 136. Each method is on its own relaxed cell.

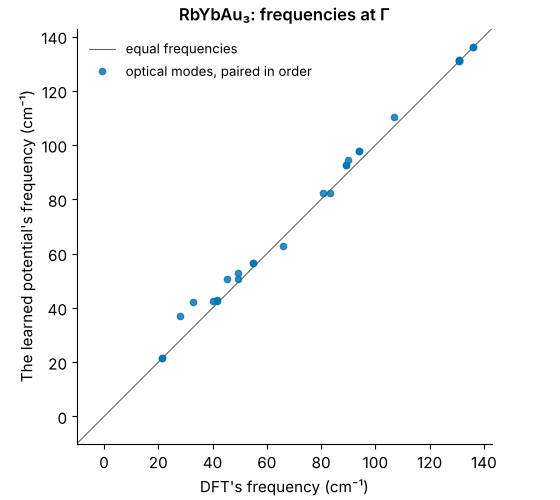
The optical frequencies at Γ of polymorph S2 of RbYbAu3, in the learned potential against DFT, paired in order of frequency and not by symmetry. An imaginary frequency is drawn as negative.

```
Our DFT code, r²SCAN+rVV10, a relaxation of the cell and the atoms: 10 atoms (P-1 at rest), 9×9×3 k-points, 500 eV, 14.7 min on 16 CPU threads (Intel(R) Xeon(R) Processor)
Our DFT code, r²SCAN+rVV10, the forces and stress at rest: 10 atoms (P-1 at rest), 9×9×3 k-points, 500 eV, 62 s on 16 CPU threads (Intel(R) Xeon(R) Processor)
Our DFT code, r²SCAN+rVV10, the forces of a displaced cell: 10 atoms (P-1 at rest), 9×9×3 k-points, 500 eV, 103 s (median of 11 runs) on 16 CPU threads (Intel(R) Xeon(R) Processor)
Our DFT code, r²SCAN+rVV10, the forces of a displaced cell: 10 atoms (P-1 at rest), 9×9×3 k-points, 500 eV, 4.0 min (median of 19 runs) on 16 CPU threads (Intel(R) Xeon(R) Processor @ 2.50GHz)
Our DFT code, r²SCAN+rVV10, the forces of a frozen mode: 10 atoms (P-1 at rest), 9×9×3 k-points, 500 eV, 46 s (median of 3 runs) on 16 CPU threads (Intel(R) Xeon(R) Processor)
Our DFT code, r²SCAN+rVV10, the forces of a frozen mode: 10 atoms (P-1 at rest), 13×13×4 k-points, 500 eV, 3.9 min (median of 4 runs) on 16 CPU threads (Intel(R) Xeon(R) Processor @ 2.50GHz)
Our DFT code, r²SCAN+rVV10, the forces of a frozen mode: 10 atoms (P-1 at rest), 9×9×3 k-points, 650 eV, 142 s on 16 CPU threads (Intel(R) Xeon(R) Processor @ 2.50GHz)
Our DFT code, r²SCAN+rVV10, the forces of a frozen mode: 10 atoms (P-1 at rest), 9×9×3 k-points, 650 eV, 76 s (median of 3 runs) on 16 CPU threads (Intel(R) Xeon(R) Processor)
Our DFT code, r²SCAN+rVV10, the forces of a frozen mode: 10 atoms (P-1 at rest), 9×9×3 k-points, 500 eV, 104 s on 16 CPU threads (Intel(R) Xeon(R) Processor @ 2.50GHz)
```

## Limits

Only Γ was calculated, so these modes say nothing of distortions that enlarge the cell. They are harmonic, at 0 K.
